# The orderings of Cs3MgZnNiF9 on framework F2

The nominal charges in Cs3MgZnNiF9 are Cs +1, Mg +2, Zn +2, Ni +2 and F -1. This lists ways in which its elements can be arranged on one framework, each relaxed, atoms and cell together. These energies come from a learned interatomic potential, not from DFT, and are for static structures at zero pressure.

Framework F2 was taken from state S754. In its cell of 60 atoms, Mg, Ni and Zn share sites, which gives 34650 arrangements. With the shared sites taken as alike it has space group R-3m, and 12 symmetry operations map the cell on itself. 1112 distinct ones were relaxed. A lattice cluster expansion proposed most of them, by importance sampling, but every energy is the potential's own.

The mean cell, in Å and degrees: a 10.361, b 10.478, c 10.478, α 60.0, β 80.3, γ 70.3
Its other atoms, in fractional coordinates:
Cs 0.387 0.203 0.332
Cs 0.856 0.047 0.333
Cs 0.611 0.796 0.666
Cs 0.142 0.952 0.666
Cs 0.387 0.870 0.999
Cs 0.856 0.714 0.999
Cs 0.611 0.463 0.332
Cs 0.142 0.619 0.333
Cs 0.387 0.538 0.666
Cs 0.856 0.381 0.666
Cs 0.611 0.129 0.999
Cs 0.142 0.286 0.999
F 0.883 0.039 0.834
F 0.116 0.961 0.164
F 0.635 0.979 0.808
F 0.635 0.121 0.523
F 0.363 0.021 0.190
F 0.635 0.930 0.332
F 0.883 0.207 0.498
F 0.364 0.069 0.666
F 0.116 0.129 0.332
F 0.364 0.878 0.474
F 0.116 0.793 0.500
F 0.883 0.871 0.666
F 0.882 0.705 0.500
F 0.116 0.627 0.831
F 0.635 0.646 0.475
F 0.635 0.788 0.190
F 0.364 0.687 0.857
F 0.635 0.597 0.999
F 0.882 0.873 0.164
F 0.363 0.736 0.332
F 0.116 0.795 0.999
F 0.363 0.545 0.142
F 0.116 0.459 0.168
F 0.882 0.537 0.333
F 0.882 0.372 0.168
F 0.116 0.294 0.498
F 0.635 0.312 0.142
F 0.635 0.455 0.857
F 0.364 0.354 0.523
F 0.635 0.264 0.666
F 0.883 0.540 0.831
F 0.363 0.402 0.999
F 0.116 0.462 0.666
F 0.363 0.212 0.808
F 0.116 0.126 0.834
F 0.882 0.204 0.999
The shared sites:
1 0.780 0.073 0.666
2 0.999 0.000 0.999
3 0.999 0.666 0.666
4 0.999 0.333 0.333
5 0.499 0.833 0.332
6 0.780 0.739 0.332
7 0.499 0.500 0.999
8 0.499 0.166 0.666
9 0.218 0.927 0.332
10 0.219 0.593 0.999
11 0.780 0.406 0.999
12 0.219 0.260 0.666

Each line gives the elements on the shared sites in that order, the space group before relaxing if it isn't P1, the number of arrangements that symmetry makes the same as this one, the relaxed volume in Å³/atom, and the energy in meV per atom above the lowest state of Cs3MgZnNiF9 that the search found. These are the 100 lowest of the 1112, in no order.

Mg Mg Mg Zn Ni Zn Mg Ni Zn Ni Zn Ni, ×12, 15.45, +6.6
Zn Ni Mg Mg Mg Zn Ni Ni Zn Mg Zn Ni, ×12, 15.44, +6.9
Zn Mg Mg Zn Ni Mg Ni Ni Ni Zn Mg Zn, ×12, 15.45, +5.0
Mg Mg Ni Zn Ni Zn Ni Ni Mg Mg Zn Zn, ×12, 15.45, +6.2
Zn Zn Mg Mg Mg Ni Ni Ni Ni Zn Mg Zn, ×12, 15.45, +6.7
Zn Mg Mg Zn Ni Zn Ni Ni Zn Mg Mg Ni, ×12, 15.45, +5.0
Mg Ni Mg Mg Ni Zn Ni Ni Mg Zn Zn Zn, P-1, ×6, 15.44, +5.3
Zn Mg Zn Mg Ni Zn Ni Mg Zn Mg Ni Ni, ×12, 15.45, +6.6
Zn Mg Mg Zn Ni Ni Ni Mg Mg Ni Zn Zn, ×12, 15.45, +6.6
Zn Zn Zn Mg Ni Mg Ni Ni Mg Ni Zn Mg, ×12, 15.46, +5.6
Ni Mg Mg Mg Ni Ni Mg Ni Zn Zn Zn Zn, Cm, ×6, 15.44, +6.3
Mg Zn Mg Mg Ni Zn Ni Mg Ni Zn Ni Zn, ×12, 15.45, +6.6
Ni Mg Mg Zn Ni Zn Mg Ni Ni Zn Mg Zn, ×12, 15.45, +6.6
Ni Mg Mg Zn Ni Zn Ni Ni Zn Mg Zn Mg, ×12, 15.45, +5.0
Mg Zn Ni Mg Ni Zn Ni Ni Zn Mg Zn Mg, ×12, 15.45, +6.2
Zn Zn Ni Mg Ni Mg Ni Ni Mg Zn Mg Zn, ×12, 15.45, +6.2
Mg Ni Mg Mg Ni Mg Ni Ni Zn Zn Zn Zn, Cm, ×6, 15.44, +5.4
Ni Mg Zn Mg Mg Ni Ni Ni Zn Zn Mg Zn, ×12, 15.45, +6.6
Ni Mg Mg Zn Ni Zn Mg Ni Mg Zn Zn Ni, ×12, 15.45, +6.6
Mg Zn Mg Mg Ni Zn Ni Ni Ni Mg Zn Zn, ×12, 15.45, +4.9
Mg Zn Mg Zn Ni Mg Ni Ni Zn Zn Mg Ni, Cm, ×6, 15.46, +5.7
Zn Zn Mg Mg Ni Ni Ni Mg Ni Zn Zn Mg, ×12, 15.45, +6.6
Mg Ni Mg Zn Ni Zn Ni Ni Mg Mg Zn Zn, ×12, 15.45, +6.2
Zn Mg Ni Mg Ni Zn Ni Ni Mg Zn Zn Mg, ×12, 15.44, +5.4
Zn Mg Mg Mg Ni Zn Ni Ni Zn Zn Mg Ni, ×12, 15.44, +4.4
Zn Mg Mg Zn Ni Zn Ni Ni Mg Mg Ni Zn, ×12, 15.45, +5.0
Mg Mg Zn Zn Ni Mg Ni Ni Ni Zn Zn Mg, ×12, 15.46, +5.7
Zn Mg Mg Zn Ni Zn Ni Ni Ni Mg Zn Mg, Cm, ×6, 15.45, +5.0
Zn Zn Mg Zn Ni Mg Ni Ni Mg Mg Zn Ni, ×12, 15.46, +5.6
Zn Zn Mg Mg Ni Zn Ni Mg Zn Mg Ni Ni, ×12, 15.45, +6.6
Mg Mg Mg Zn Ni Ni Ni Mg Ni Zn Zn Zn, ×12, 15.45, +6.6
Mg Mg Mg Mg Ni Ni Ni Ni Zn Zn Zn Zn, ×12, 15.44, +4.4
Zn Mg Ni Mg Ni Zn Ni Ni Zn Mg Mg Zn, C2, ×6, 15.44, +5.4
Zn Mg Mg Zn Mg Mg Ni Ni Zn Zn Ni Ni, ×12, 15.45, +6.6
Ni Zn Mg Mg Mg Zn Ni Ni Zn Mg Ni Zn, ×12, 15.45, +6.6
Mg Mg Zn Mg Ni Ni Ni Mg Zn Zn Ni Zn, Cm, ×6, 15.45, +6.6
Ni Mg Zn Mg Ni Zn Ni Mg Mg Zn Ni Zn, ×12, 15.45, +6.6
Ni Mg Mg Zn Ni Mg Ni Mg Zn Ni Zn Zn, ×12, 15.45, +6.6
Zn Mg Zn Mg Mg Zn Ni Ni Ni Mg Ni Zn, ×12, 15.45, +6.6
Zn Mg Zn Mg Ni Ni Ni Mg Ni Zn Zn Mg, ×12, 15.45, +6.6
Mg Mg Zn Zn Ni Mg Ni Ni Mg Ni Zn Zn, ×12, 15.46, +5.6
Zn Mg Mg Mg Mg Ni Ni Ni Zn Ni Zn Zn, ×12, 15.44, +6.3
Zn Zn Mg Mg Ni Mg Ni Mg Ni Ni Zn Zn, ×12, 15.45, +6.6
Mg Mg Mg Zn Ni Zn Ni Ni Ni Zn Mg Zn, Cm, ×6, 15.45, +5.0
Mg Mg Zn Zn Ni Zn Ni Ni Ni Mg Mg Zn, ×12, 15.46, +5.6
Ni Mg Zn Mg Ni Zn Ni Mg Mg Ni Zn Zn, ×12, 15.45, +6.6
Zn Mg Mg Zn Ni Mg Mg Ni Zn Ni Zn Ni, ×12, 15.45, +6.6
Zn Zn Mg Ni Ni Mg Ni Ni Zn Mg Mg Zn, ×12, 15.45, +6.2
Mg Zn Zn Zn Ni Zn Ni Ni Mg Ni Mg Mg, ×12, 15.46, +6.5
Zn Zn Mg Mg Ni Zn Ni Mg Ni Mg Zn Ni, ×12, 15.45, +6.6
Mg Ni Mg Zn Ni Zn Ni Ni Zn Mg Zn Mg, ×12, 15.45, +6.2
Zn Mg Mg Zn Mg Mg Ni Ni Zn Ni Zn Ni, Cm, ×6, 15.45, +6.6
Mg Mg Mg Zn Ni Zn Ni Mg Ni Ni Zn Zn, ×12, 15.45, +6.6
Zn Zn Mg Mg Ni Mg Mg Ni Ni Ni Zn Zn, ×12, 15.45, +6.6
Zn Mg Ni Mg Ni Zn Mg Ni Mg Zn Zn Ni, ×12, 15.44, +6.9
Mg Mg Mg Zn Ni Zn Mg Ni Ni Ni Zn Zn, ×12, 15.45, +6.6
Mg Zn Mg Zn Ni Mg Ni Ni Ni Mg Zn Zn, ×12, 15.46, +5.6
Ni Zn Mg Mg Ni Mg Ni Mg Zn Zn Zn Ni, ×12, 15.45, +6.8
Zn Mg Mg Zn Ni Ni Ni Mg Ni Zn Mg Zn, ×12, 15.45, +6.6
Mg Zn Mg Mg Ni Zn Ni Mg Ni Zn Zn Ni, ×12, 15.45, +6.7
Zn Mg Zn Mg Ni Zn Ni Mg Ni Mg Ni Zn, ×12, 15.45, +6.6
Zn Mg Mg Mg Ni Zn Ni Mg Ni Zn Ni Zn, P-1, ×6, 15.44, +6.3
Mg Mg Zn Mg Ni Zn Ni Ni Zn Ni Zn Mg, ×12, 15.45, +4.9
Zn Zn Zn Mg Ni Mg Ni Ni Ni Zn Mg Mg, ×12, 15.46, +5.6
Mg Zn Mg Ni Ni Mg Ni Ni Zn Zn Mg Zn, ×12, 15.45, +6.3
Mg Mg Zn Zn Ni Zn Ni Ni Ni Zn Mg Mg, ×12, 15.46, +5.6
Mg Zn Zn Mg Ni Mg Ni Ni Zn Mg Ni Zn, ×12, 15.46, +5.6
Zn Mg Mg Mg Ni Zn Ni Ni Zn Ni Mg Zn, Cm, ×6, 15.44, +4.5
Mg Zn Mg Mg Ni Zn Ni Ni Mg Zn Ni Zn, ×12, 15.45, +4.9
Zn Zn Mg Mg Mg Mg Ni Ni Ni Zn Ni Zn, ×12, 15.45, +6.7
Mg Mg Mg Zn Mg Ni Ni Ni Zn Ni Zn Zn, ×12, 15.45, +6.6
Mg Zn Mg Zn Ni Mg Ni Ni Zn Ni Mg Zn, ×12, 15.46, +5.7
Mg Ni Mg Zn Ni Mg Ni Ni Mg Zn Zn Zn, ×12, 15.45, +6.2
Zn Zn Mg Mg Mg Ni Ni Ni Zn Mg Zn Ni, ×12, 15.45, +6.6
Mg Zn Ni Mg Ni Mg Ni Ni Zn Zn Zn Mg, ×12, 15.45, +6.2
Zn Mg Mg Zn Ni Mg Ni Ni Zn Mg Zn Ni, ×12, 15.45, +4.9
Zn Zn Mg Mg Mg Ni Ni Ni Mg Zn Ni Zn, ×12, 15.45, +6.7
Zn Mg Zn Zn Ni Mg Ni Ni Mg Ni Mg Zn, ×12, 15.46, +5.7
Zn Mg Mg Zn Ni Zn Ni Mg Ni Mg Ni Zn, ×12, 15.45, +6.6
Zn Mg Mg Ni Ni Mg Ni Ni Mg Zn Zn Zn, C2/m, ×3, 15.44, +5.4
Mg Mg Zn Zn Ni Ni Ni Ni Zn Zn Mg Mg, ×12, 15.46, +5.6
Mg Mg Mg Ni Ni Zn Ni Ni Mg Zn Zn Zn, ×12, 15.44, +5.3
Mg Zn Mg Mg Ni Zn Mg Ni Zn Ni Ni Zn, ×12, 15.45, +6.7
Mg Mg Zn Ni Ni Zn Ni Ni Mg Mg Zn Zn, ×12, 15.45, +6.2
Mg Mg Mg Zn Ni Zn Ni Ni Zn Mg Zn Ni, ×12, 15.45, +4.9
Zn Zn Mg Mg Ni Ni Mg Ni Ni Zn Zn Mg, ×12, 15.45, +6.6
Mg Mg Zn Zn Ni Mg Ni Ni Ni Mg Zn Zn, ×12, 15.46, +5.6
Zn Mg Mg Zn Ni Zn Ni Ni Mg Zn Ni Mg, ×12, 15.45, +5.0
Ni Zn Mg Zn Ni Mg Ni Ni Zn Zn Mg Mg, Cm, ×6, 15.46, +5.6
Zn Mg Mg Zn Mg Zn Ni Ni Zn Ni Mg Ni, ×12, 15.45, +6.6
Mg Mg Zn Mg Ni Zn Ni Mg Zn Ni Zn Ni, ×12, 15.45, +6.7
Mg Zn Zn Zn Ni Ni Ni Ni Zn Mg Mg Mg, Cm, ×6, 15.46, +6.5
Mg Mg Zn Mg Ni Zn Ni Ni Zn Mg Zn Ni, ×12, 15.45, +5.0
Ni Mg Mg Mg Ni Ni Ni Mg Zn Zn Zn Zn, ×12, 15.44, +6.3
Zn Zn Mg Mg Ni Zn Ni Mg Mg Zn Ni Ni, ×12, 15.45, +6.6
Zn Mg Zn Mg Mg Mg Ni Ni Ni Zn Ni Zn, ×12, 15.45, +6.7
Zn Zn Mg Mg Ni Mg Ni Ni Mg Ni Zn Zn, ×12, 15.45, +4.9
Zn Zn Mg Mg Ni Zn Ni Ni Mg Mg Zn Ni, ×12, 15.45, +5.0
Zn Zn Mg Mg Ni Zn Mg Ni Ni Ni Zn Mg, ×12, 15.45, +6.6
Zn Mg Zn Mg Ni Mg Ni Ni Ni Zn Zn Mg, ×12, 15.45, +4.9

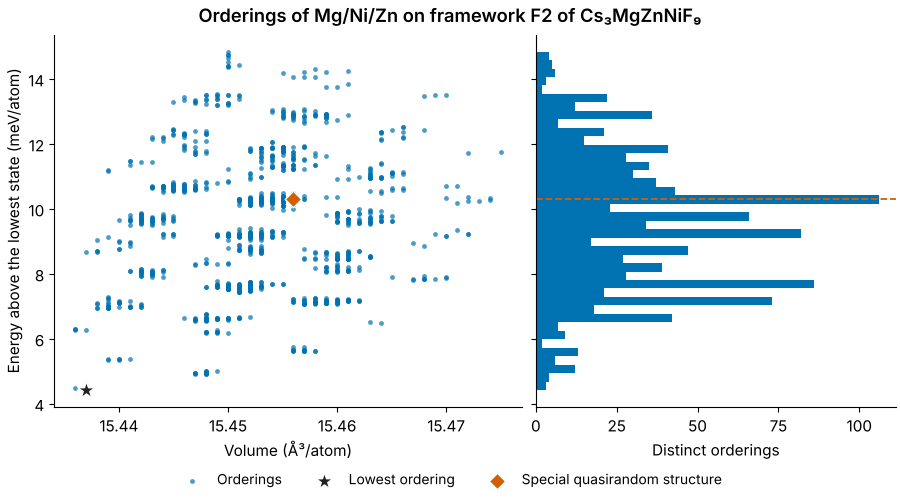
A sample of 1,112 orderings of Mg/Ni/Zn in the 60-atom cell of framework F2, weighted towards low energies, lies from +4.4 to +14.8 meV/atom once relaxed. The special quasirandom structure lies at +10.3.
